# The search for the structures of CaCu5P4O16

The nominal charges in CaCu5P4O16 are Ca +2, Cu +2, P +5 and O -2. A search relaxed 25836 starts, in cells of up to 52 atoms, and found 2490 distinct states, numbered from the lowest. These energies come from a learned interatomic potential, not from DFT, and are for static structures at zero pressure. They are in meV per atom above the lowest state. A structure is given by its space group, its conventional cell in Å and degrees, and one atom of each site, with its Wyckoff position and fractional coordinates. Wave vectors and meshes refer to the primitive cell that was calculated, which isn't always the one printed. An atom's neighbours are those within 1.2 times the distance of its nearest, with each distance scaled by the two atoms' covalent radii, and any within the sum of those radii.

## The course of the search

Of the states, 16 lie within 5 meV/atom of the lowest, 61 within 10, 514 within 25, 874 within 50 and 1197 within 100. After the first search, 3 more lineages each began from starts of their own, and then all were merged. Before the merger the first search ended at 0.0 meV/atom, and the others at 0.0, 0.0 and 0.0. No start reached the lowest state directly: it came from changing or reordering another. Within 50 meV/atom of it, starts reached 871 states, 506 of them only once and 106 twice. By the Chao1 estimate about 1194 more in that range were missed.

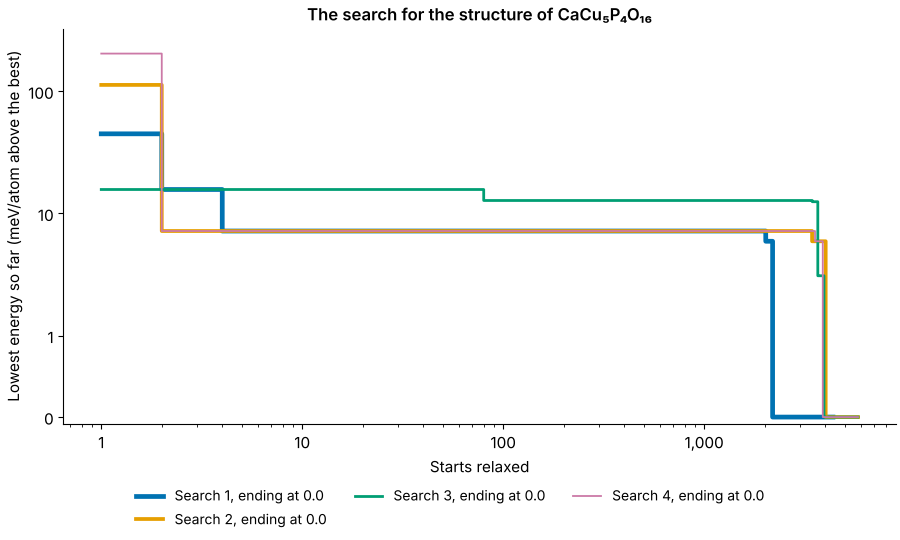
The lowest energy against the number of starts in 4 independent searches, which ended at 0.0, 0.0, 0.0 and 0.0 meV/atom above the lowest state. They were then merged, and 3,960 more starts, not shown, found nothing lower. The energy axis is linear up to 1 meV/atom and logarithmic above.

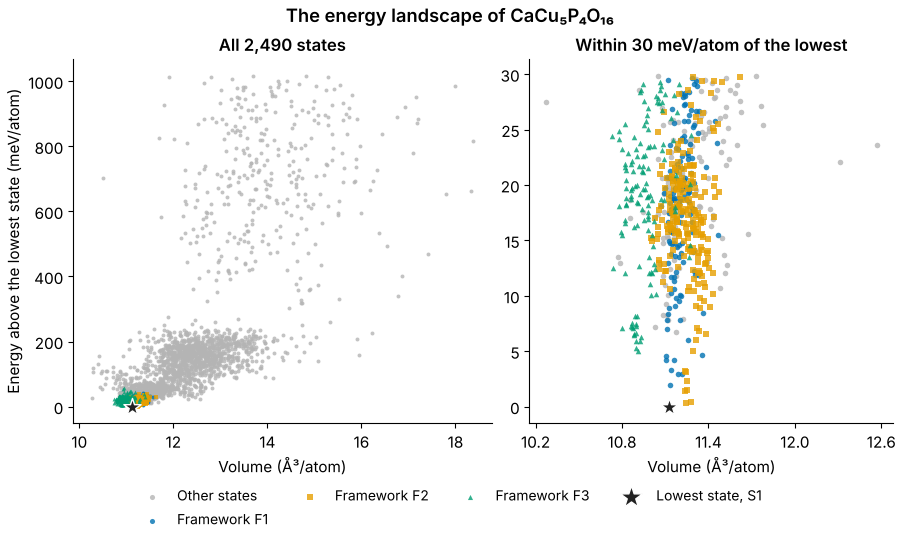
The energy and volume of the 2,490 states that the search relaxed fully, of which 611 lie within 30 meV/atom of the lowest. The lowest, S1, has space group P-1 and 11.12 Å³/atom. Only the lower starts were followed to the end, so high states are under-counted. A framework's colour marks any state that loosely matches its geometry, in a cell of any size.

## The low-lying structures

S1, with 26 atoms in the cell that was calculated:
P-1; a 4.951, b 6.286, c 9.313, α 92.8, β 90.7, γ 92.4
Ca 1g 0.000 0.500 0.500
Cu 2i 0.038 0.334 0.883
Cu 2i 0.469 0.144 0.374
Cu 1d 0.500 0.000 0.000
P 2i 0.000 0.158 0.181
P 2i 0.496 0.347 0.695
O 2i 0.909 0.200 0.334
O 2i 0.610 0.318 0.842
O 2i 0.950 0.347 0.086
O 2i 0.573 0.162 0.585
O 2i 0.305 0.108 0.178
O 2i 0.184 0.347 0.695
O 2i 0.393 0.448 0.370
O 2i 0.167 0.035 0.890
Ca has 6 O at 2.29–2.41 Å; Cu has 4 or 5 O at 1.91–2.24 Å; P has 4 O at 1.50–1.58 Å.
Volume 11.12 Å³/atom. Energy 0.0 meV/atom.
By those neighbours, no two Ca share an anion; the Cu polyhedra share corners and edges with one another and form sheets; no two P share an anion. All the bonds between cations and anions together form a three-dimensional network.

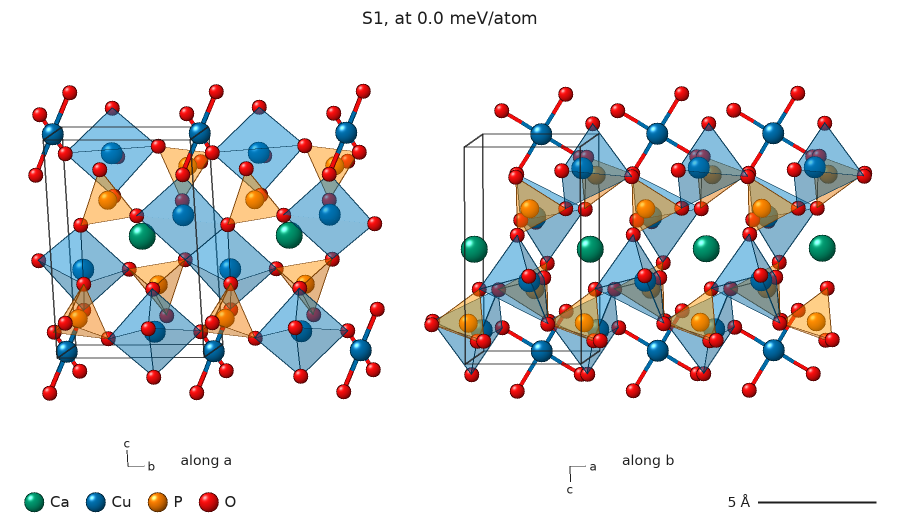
S1, at 0.0 meV/atom, seen along a (left) and along b (right), with its conventional cell outlined. Polyhedra are drawn round Cu and P where four to nine neighbours enclose it, and the bonds of Ca are left out.

S2, with 52 atoms in the cell that was calculated:
P-1; a 4.809, b 5.403, c 24.167, α 93.4, β 91.6, γ 110.9
Ca 2i 0.705 0.294 0.547
Cu 2i 0.735 0.959 0.802
Cu 2i 0.005 0.645 0.879
Cu 2i 0.724 0.669 0.044
Cu 2i 0.712 0.377 0.286
Cu 2i 0.971 0.046 0.363
P 2i 0.643 0.926 0.932
P 2i 0.369 0.365 0.825
P 2i 0.614 0.331 0.418
P 2i 0.339 0.781 0.309
O 2i 0.323 0.647 0.162
O 2i 0.767 0.580 0.119
O 2i 0.835 0.891 0.205
O 2i 0.622 0.684 0.967
O 2i 0.778 0.871 0.877
O 2i 0.154 0.817 0.038
O 2i 0.666 0.063 0.080
O 2i 0.609 0.393 0.209
O 2i 0.352 0.235 0.678
O 2i 0.789 0.170 0.635
O 2i 0.862 0.474 0.722
O 2i 0.638 0.118 0.454
O 2i 0.762 0.299 0.363
O 2i 0.228 0.401 0.549
O 2i 0.707 0.682 0.594
O 2i 0.631 0.974 0.725
Ca has 6 O at 2.25–2.56 Å; Cu has 4 O at 1.91–2.03 Å; P has 4 O at 1.51–1.57 Å.
Volume 11.24 Å³/atom. Energy +0.3 meV/atom.
By those neighbours, the Ca polyhedra share corners and edges with one another and form chains; the Cu polyhedra share corners and edges with one another and form isolated groups; no two P share an anion. All the bonds between cations and anions together form a three-dimensional network.

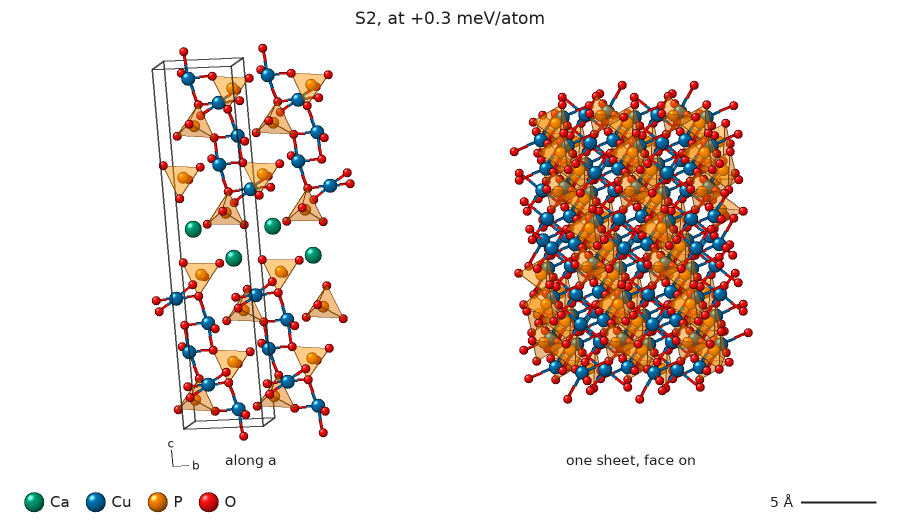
S2, at +0.3 meV/atom, seen along a (left) and as one sheet, face on (right), with its conventional cell outlined. Polyhedra are drawn round P, and the bonds of Ca are left out.

S3, with 52 atoms in the cell that was calculated:
P-1; a 4.809, b 5.397, c 24.287, α 93.9, β 91.3, γ 111.0
Ca 2i 0.709 0.270 0.550
Cu 2i 0.736 0.951 0.803
Cu 2i 0.007 0.640 0.879
Cu 2i 0.723 0.670 0.044
Cu 2i 0.707 0.388 0.286
Cu 2i 0.966 0.061 0.362
P 2i 0.643 0.924 0.933
P 2i 0.370 0.357 0.826
P 2i 0.610 0.356 0.417
P 2i 0.337 0.793 0.308
O 2i 0.321 0.653 0.161
O 2i 0.765 0.585 0.119
O 2i 0.833 0.901 0.204
O 2i 0.622 0.683 0.967
O 2i 0.779 0.866 0.878
O 2i 0.154 0.817 0.038
O 2i 0.666 0.066 0.080
O 2i 0.608 0.402 0.208
O 2i 0.355 0.223 0.679
O 2i 0.791 0.152 0.637
O 2i 0.865 0.464 0.722
O 2i 0.632 0.149 0.455
O 2i 0.753 0.310 0.363
O 2i 0.230 0.368 0.553
O 2i 0.715 0.665 0.594
O 2i 0.633 0.964 0.726
Ca has 6 O at 2.26–2.54 Å; Cu has 4 O at 1.91–2.03 Å; P has 4 O at 1.51–1.56 Å.
Volume 11.28 Å³/atom. Energy +0.4 meV/atom.
By those neighbours, the Ca polyhedra share corners and edges with one another and form chains; the Cu polyhedra share corners and edges with one another and form isolated groups; no two P share an anion. All the bonds between cations and anions together form a three-dimensional network.

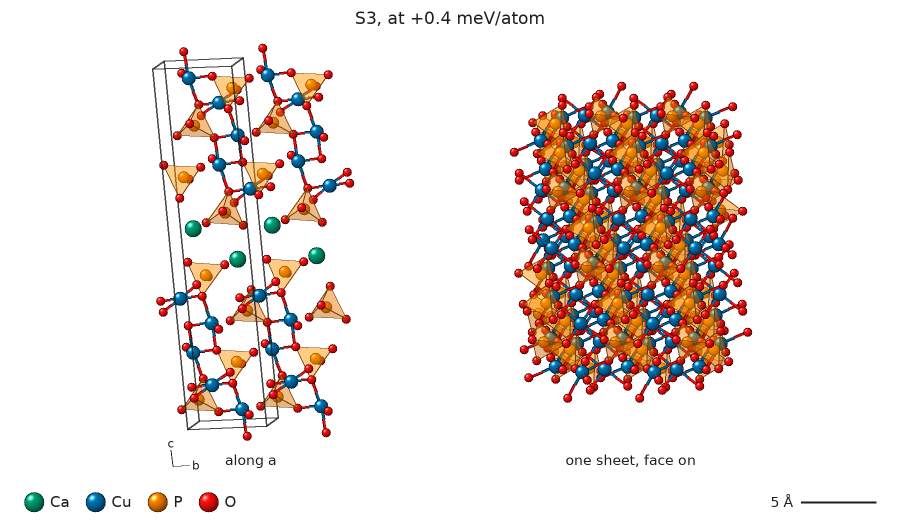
S3, at +0.4 meV/atom, seen along a (left) and as one sheet, face on (right), with its conventional cell outlined. Polyhedra are drawn round P, and the bonds of Ca are left out.

S4, with 52 atoms in the cell that was calculated:
P-1; a 4.798, b 5.393, c 24.251, α 92.9, β 90.9, γ 111.1
Ca 2i 0.239 0.658 0.171
Cu 2i 0.228 0.813 0.918
Cu 1e 0.500 0.500 0.000
Cu 2i 0.549 0.324 0.258
Cu 2i 0.801 0.988 0.334
Cu 2i 0.234 0.318 0.424
Cu 1f 0.500 0.000 0.500
P 2i 0.147 0.760 0.051
P 2i 0.908 0.020 0.203
P 2i 0.171 0.585 0.313
P 2i 0.133 0.278 0.554
O 2i 0.863 0.602 0.300
O 2i 0.301 0.533 0.257
O 2i 0.372 0.840 0.342
O 2i 0.130 0.502 0.079
O 2i 0.160 0.220 0.958
O 2i 0.298 0.748 0.995
O 2i 0.754 0.736 0.178
O 2i 0.652 0.014 0.910
O 2i 0.764 0.076 0.257
O 2i 0.236 0.053 0.214
O 2i 0.879 0.219 0.162
O 2i 0.138 0.339 0.347
O 2i 0.108 0.035 0.588
O 2i 0.176 0.710 0.459
O 2i 0.271 0.225 0.499
O 2i 0.666 0.465 0.417
Ca has 7 O at 2.28–2.64 Å; Cu has 4 or 5 O at 1.91–2.32 Å (uncounted ones from 2.35); P has 4 O at 1.51–1.56 Å.
Volume 11.24 Å³/atom. Energy +1.4 meV/atom.
By those neighbours, the Ca polyhedra share corners with one another and form chains; the Cu polyhedra share corners and edges with one another and form isolated groups and chains; no two P share an anion. All the bonds between cations and anions together form a three-dimensional network.

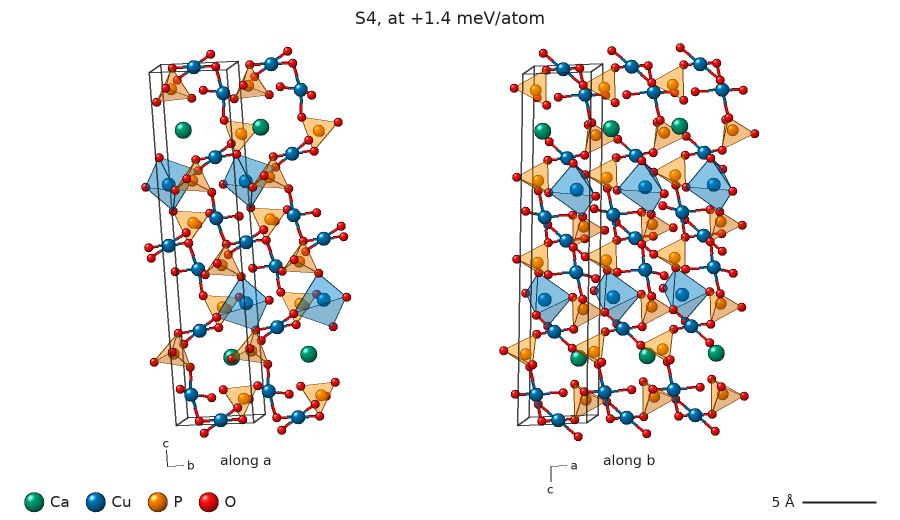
S4, at +1.4 meV/atom, seen along a (left) and along b (right), with its conventional cell outlined. Polyhedra are drawn round Cu and P where four to nine neighbours enclose it, and the bonds of Ca are left out.

S5, with 52 atoms in the cell that was calculated:
P-1; a 4.794, b 5.375, c 24.371, α 93.2, β 90.8, γ 111.0
Ca 2i 0.702 0.339 0.914
Cu 2i 0.753 0.114 0.179
Cu 2i 0.019 0.800 0.260
Cu 2i 0.735 0.817 0.423
Cu 2i 0.288 0.482 0.337
Cu 1g 0.000 0.500 0.500
Cu 1a 0.000 0.000 0.000
P 2i 0.659 0.080 0.312
P 2i 0.366 0.221 0.447
P 2i 0.383 0.538 0.208
P 2i 0.369 0.709 0.941
O 2i 0.324 0.790 0.541
O 2i 0.772 0.727 0.498
O 2i 0.834 0.036 0.583
O 2i 0.640 0.833 0.346
O 2i 0.689 0.516 0.217
O 2i 0.802 0.035 0.257
O 2i 0.178 0.302 0.171
O 2i 0.856 0.335 0.343
O 2i 0.387 0.466 0.414
O 2i 0.349 0.088 0.300
O 2i 0.401 0.790 0.178
O 2i 0.238 0.564 0.263
O 2i 0.300 0.254 0.047
O 2i 0.766 0.231 0.005
O 2i 0.783 0.579 0.081
O 2i 0.345 0.905 0.900
Ca has 6 O at 2.31–2.52 Å; Cu has 4 O at 1.90–2.03 Å; P has 4 O at 1.51–1.57 Å.
Volume 11.25 Å³/atom. Energy +1.5 meV/atom.
By those neighbours, the Ca polyhedra share corners with one another and form chains; the Cu polyhedra share corners and edges with one another and form isolated groups; no two P share an anion. All the bonds between cations and anions together form a three-dimensional network.

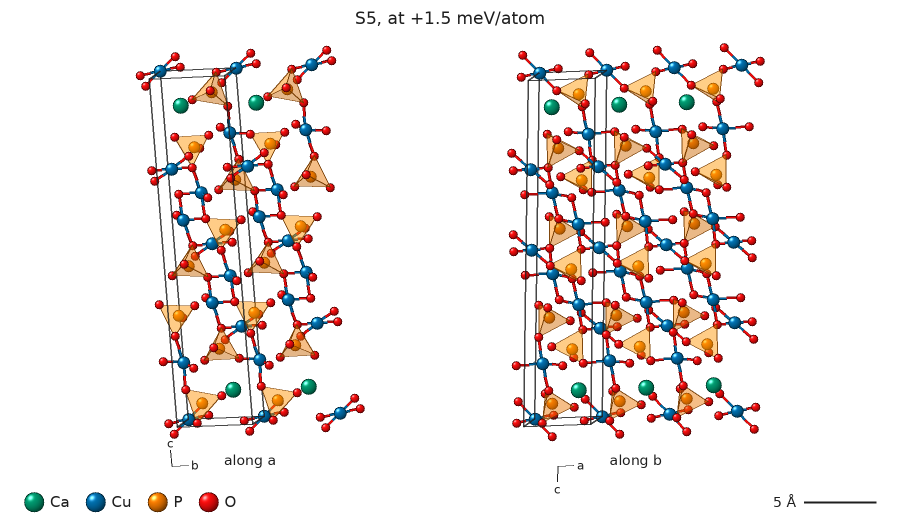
S5, at +1.5 meV/atom, seen along a (left) and along b (right), with its conventional cell outlined. Polyhedra are drawn round P, and the bonds of Ca are left out.

S6, with 52 atoms in the cell that was calculated:
Pc; a 4.958, b 18.590, c 7.857, α 90.0, β 126.9, γ 90.0
Ca 2a 0.489 0.629 0.489
Cu 2a 0.713 0.820 0.677
Cu 2a 0.304 0.567 0.821
Cu 2a 0.672 0.691 0.133
Cu 2a 0.318 0.062 0.867
Cu 2a 0.519 0.121 0.519
P 2a 0.834 0.469 0.814
P 2a 0.146 0.727 0.648
P 2a 0.168 0.788 0.165
P 2a 0.861 0.969 0.870
O 2a 0.682 0.543 0.773
O 2a 0.296 0.800 0.688
O 2a 0.293 0.712 0.196
O 2a 0.585 0.415 0.632
O 2a 0.407 0.671 0.823
O 2a 0.408 0.836 0.360
O 2a 0.160 0.471 0.832
O 2a 0.839 0.726 0.651
O 2a 0.911 0.565 0.517
O 2a 0.146 0.824 0.977
O 2a 0.048 0.694 0.438
O 2a 0.811 0.790 0.112
O 2a 0.736 0.045 0.840
O 2a 0.612 0.920 0.678
O 2a 0.207 0.966 0.907
O 2a 0.898 0.066 0.564
Ca has 6 O at 2.29–2.44 Å; Cu has 4 or 5 O at 1.91–2.25 Å; P has 4 O at 1.50–1.58 Å.
Volume 11.13 Å³/atom. Energy +2.0 meV/atom.
By those neighbours, no two Ca share an anion; the Cu polyhedra share corners and edges with one another and form chains; no two P share an anion. All the bonds between cations and anions together form a three-dimensional network.

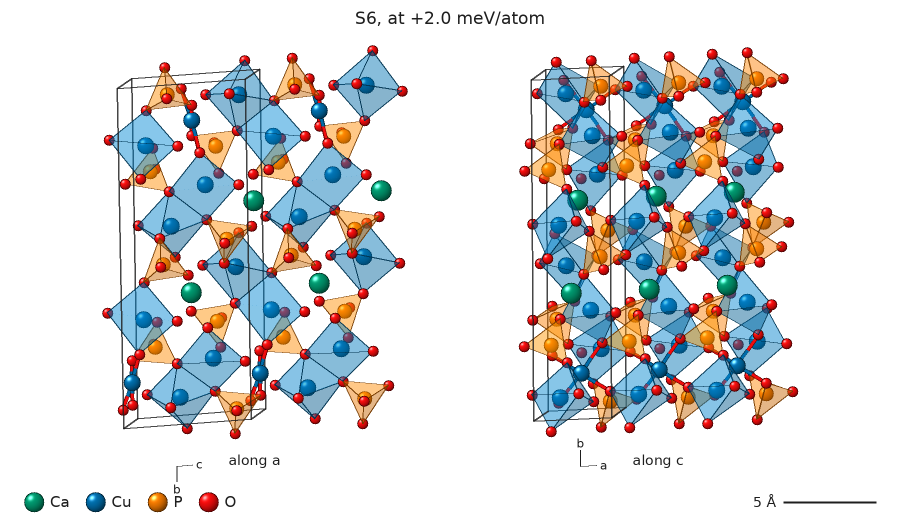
S6, at +2.0 meV/atom, seen along a (left) and along c (right), with its conventional cell outlined. Polyhedra are drawn round Cu and P where four to nine neighbours enclose it, and the bonds of Ca are left out.

S7, with 52 atoms in the cell that was calculated:
P-1; a 4.818, b 6.248, c 19.612, α 87.8, β 83.3, γ 86.9
Ca 2i 0.780 0.222 0.450
Cu 2i 0.741 0.396 0.641
Cu 2i 0.652 0.989 0.304
Cu 2i 0.754 0.868 0.120
Cu 2i 0.629 0.509 0.827
Cu 2i 0.861 0.755 0.933
P 2i 0.784 0.475 0.278
P 2i 0.262 0.255 0.559
P 2i 0.776 0.001 0.797
P 2i 0.284 0.739 0.036
O 2i 0.307 0.712 0.672
O 2i 0.060 0.450 0.574
O 2i 0.093 0.522 0.279
O 2i 0.718 0.959 0.725
O 2i 0.824 0.922 0.388
O 2i 0.599 0.674 0.305
O 2i 0.564 0.324 0.559
O 2i 0.245 0.165 0.488
O 2i 0.309 0.192 0.154
O 2i 0.097 0.933 0.066
O 2i 0.086 0.047 0.798
O 2i 0.733 0.433 0.205
O 2i 0.800 0.455 0.915
O 2i 0.590 0.196 0.826
O 2i 0.594 0.785 0.037
O 2i 0.227 0.699 0.964
Ca has 7 O at 2.25–2.67 Å; Cu has 4 or 5 O at 1.91–2.29 Å (uncounted ones from 2.35); P has 4 O at 1.51–1.56 Å.
Volume 11.25 Å³/atom. Energy +2.3 meV/atom.
By those neighbours, the Ca polyhedra share corners and edges with one another and form chains; the Cu polyhedra share corners and edges with one another and form chains; no two P share an anion. All the bonds between cations and anions together form a three-dimensional network.

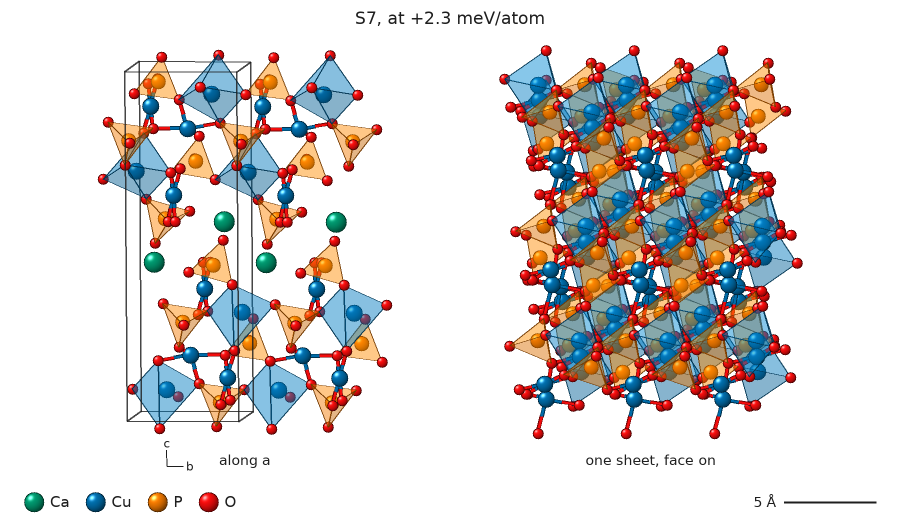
S7, at +2.3 meV/atom, seen along a (left) and as one sheet, face on (right), with its conventional cell outlined. Polyhedra are drawn round Cu and P where four to nine neighbours enclose it, and the bonds of Ca are left out.

S8, with 52 atoms in the cell that was calculated:
P-1; a 6.252, b 10.142, c 10.491, α 61.2, β 88.4, γ 86.9
Ca 1d 0.500 0.000 0.000
Ca 1b 0.000 0.000 0.500
Cu 2i 0.171 0.222 0.121
Cu 2i 0.363 0.175 0.621
Cu 2i 0.135 0.708 0.119
Cu 2i 0.329 0.660 0.623
Cu 1e 0.500 0.500 0.000
Cu 1g 0.000 0.500 0.500
P 2i 0.138 0.832 0.311
P 2i 0.336 0.836 0.807
P 2i 0.169 0.357 0.311
P 2i 0.360 0.348 0.816
O 2i 0.861 0.227 0.091
O 2i 0.676 0.186 0.584
O 2i 0.603 0.016 0.200
O 2i 0.859 0.792 0.691
O 2i 0.473 0.281 0.117
O 2i 0.064 0.127 0.625
O 2i 0.184 0.953 0.159
O 2i 0.294 0.857 0.658
O 2i 0.822 0.746 0.078
O 2i 0.641 0.667 0.587
O 2i 0.638 0.502 0.176
O 2i 0.889 0.324 0.680
O 2i 0.436 0.748 0.118
O 2i 0.029 0.608 0.614
O 2i 0.196 0.483 0.158
O 2i 0.324 0.375 0.664
Ca has 6 O at 2.29–2.47 Å; Cu has 4 or 5 O at 1.92–2.28 Å; P has 4 O at 1.50–1.57 Å.
Volume 11.19 Å³/atom. Energy +2.9 meV/atom.
By those neighbours, no two Ca share an anion; the Cu polyhedra share corners and edges with one another and form chains; no two P share an anion. All the bonds between cations and anions together form a three-dimensional network.

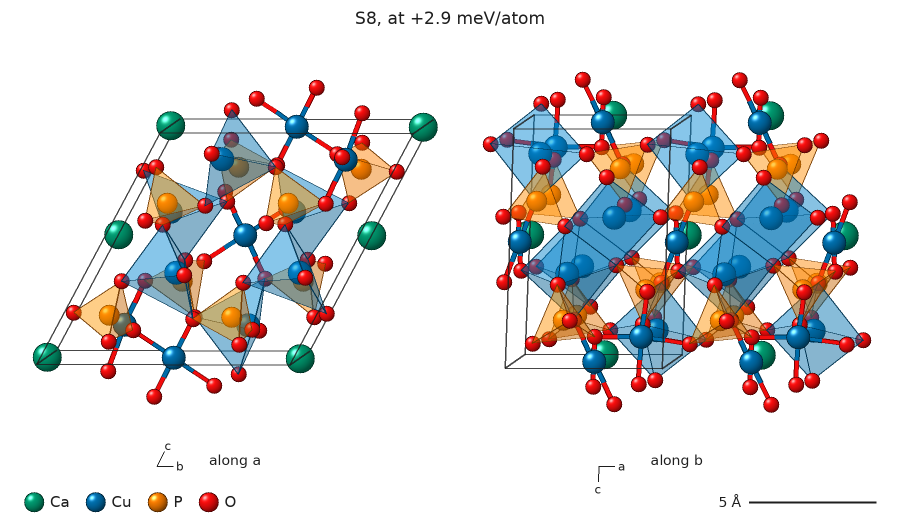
S8, at +2.9 meV/atom, seen along a (left) and along b (right), with its conventional cell outlined. Polyhedra are drawn round Cu and P where four to nine neighbours enclose it, and the bonds of Ca are left out.

S9, with 52 atoms in the cell that was calculated:
P21; a 6.247, b 9.182, c 10.184, α 90.0, β 93.2, γ 90.0
Ca 2a 0.770 0.501 0.878
Cu 2a 0.580 0.879 0.397
Cu 2a 0.923 0.116 0.833
Cu 2a 0.111 0.624 0.639
Cu 2a 0.736 0.500 0.380
Cu 2a 0.619 0.879 0.898
P 2a 0.418 0.189 0.863
P 2a 0.607 0.690 0.620
P 2a 0.080 0.812 0.386
P 2a 0.118 0.812 0.862
O 2a 0.463 0.339 0.812
O 2a 0.574 0.843 0.668
O 2a 0.053 0.660 0.436
O 2a 0.614 0.087 0.852
O 2a 0.423 0.586 0.659
O 2a 0.890 0.915 0.410
O 2a 0.386 0.181 0.533
O 2a 0.720 0.386 0.544
O 2a 0.811 0.624 0.685
O 2a 0.229 0.114 0.782
O 2a 0.893 0.308 0.764
O 2a 0.138 0.824 0.711
O 2a 0.073 0.659 0.906
O 2a 0.934 0.918 0.901
O 2a 0.352 0.196 0.007
O 2a 0.681 0.375 0.065
Ca has 6 O at 2.28–2.49 Å; Cu has 4 or 5 O at 1.90–2.17 Å; P has 4 O at 1.50–1.58 Å.
Volume 11.21 Å³/atom. Energy +3.0 meV/atom.
By those neighbours, no two Ca share an anion; the Cu polyhedra share corners and edges with one another and form chains; no two P share an anion. All the bonds between cations and anions together form a three-dimensional network.

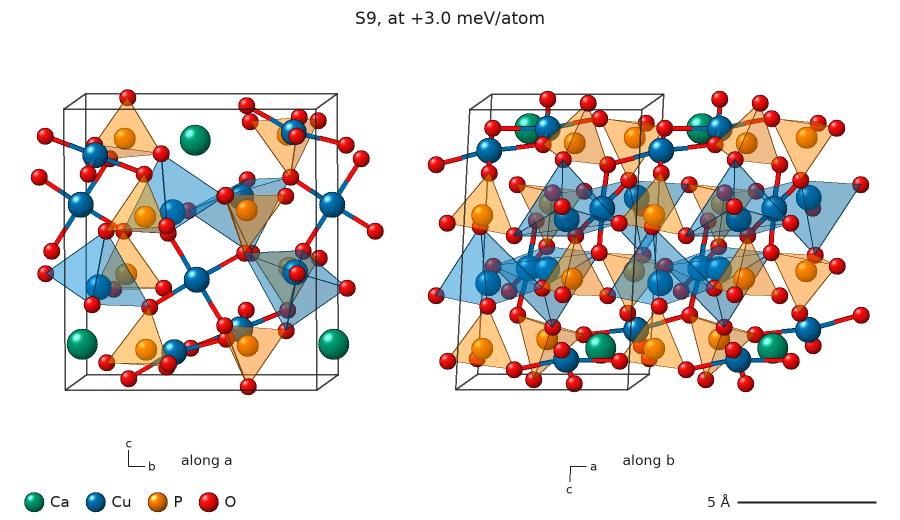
S9, at +3.0 meV/atom, seen along a (left) and along b (right), with its conventional cell outlined. Polyhedra are drawn round Cu and P where four to nine neighbours enclose it, and the bonds of Ca are left out.

S10, with 26 atoms in the cell that was calculated:
P1; a 4.799, b 5.384, c 12.314, α 80.3, β 84.6, γ 68.9
Ca 0.214 0.825 0.412
Cu 0.218 0.416 0.911
Cu 0.489 0.810 0.758
Cu 0.752 0.206 0.593
Cu 0.526 0.243 0.240
Cu 0.775 0.658 0.085
P 0.124 0.605 0.651
P 0.882 0.495 0.349
P 0.846 0.038 0.861
P 0.147 0.040 0.129
O 0.839 0.010 0.153
O 0.277 0.033 0.239
O 0.348 0.817 0.068
O 0.105 0.889 0.593
O 0.156 0.059 0.836
O 0.271 0.571 0.762
O 0.729 0.756 0.396
O 0.650 0.261 0.922
O 0.740 0.491 0.241
O 0.329 0.413 0.576
O 0.211 0.471 0.325
O 0.852 0.257 0.431
O 0.115 0.322 0.062
O 0.819 0.572 0.670
O 0.867 0.757 0.928
O 0.703 0.050 0.750
Ca has 7 O at 2.28–2.66 Å; Cu has 4 O at 1.91–2.02 Å; P has 4 O at 1.51–1.57 Å.
Volume 11.25 Å³/atom. Energy +3.1 meV/atom.
By those neighbours, the Ca polyhedra share corners with one another and form chains; the Cu polyhedra share corners and edges with one another and form isolated groups; no two P share an anion. All the bonds between cations and anions together form a three-dimensional network.

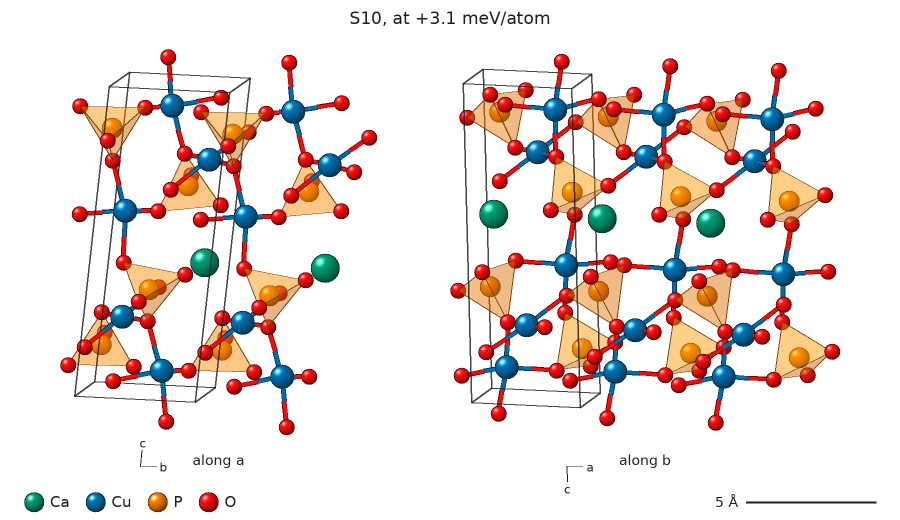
S10, at +3.1 meV/atom, seen along a (left) and along b (right), with its conventional cell outlined. Polyhedra are drawn round P, and the bonds of Ca are left out.

S11, with 52 atoms in the cell that was calculated:
P1; a 4.799, b 5.375, c 24.323, α 92.9, β 90.9, γ 111.1
Ca 0.268 0.840 0.827
Ca 0.294 0.638 0.088
Cu 0.760 0.117 0.177
Cu 0.023 0.804 0.260
Cu 0.742 0.818 0.422
Cu 0.294 0.485 0.337
Cu 0.006 0.498 0.500
Cu 0.273 0.180 0.576
Cu 0.707 0.510 0.665
Cu 0.957 0.171 0.742
Cu 0.732 0.311 0.919
Cu 0.976 0.972 0.002
P 0.666 0.084 0.311
P 0.373 0.221 0.446
P 0.388 0.546 0.207
P 0.640 0.777 0.553
P 0.600 0.478 0.796
P 0.356 0.736 0.947
P 0.336 0.911 0.686
P 0.628 0.281 0.055
O 0.331 0.788 0.540
O 0.778 0.724 0.498
O 0.840 0.035 0.582
O 0.647 0.836 0.344
O 0.693 0.523 0.216
O 0.809 0.041 0.256
O 0.173 0.966 0.416
O 0.183 0.316 0.169
O 0.234 0.272 0.501
O 0.862 0.339 0.342
O 0.682 0.209 0.458
O 0.395 0.468 0.413
O 0.617 0.534 0.587
O 0.355 0.092 0.299
O 0.405 0.801 0.178
O 0.240 0.567 0.262
O 0.298 0.242 0.044
O 0.774 0.228 0.001
O 0.776 0.566 0.079
O 0.630 0.281 0.837
O 0.645 0.894 0.698
O 0.742 0.419 0.742
O 0.149 0.509 0.908
O 0.134 0.656 0.656
O 0.216 0.752 0.002
O 0.753 0.764 0.820
O 0.659 0.705 0.956
O 0.384 0.994 0.918
O 0.661 0.083 0.096
O 0.272 0.443 0.784
O 0.369 0.159 0.652
O 0.206 0.962 0.741
Ca has 7 O at 2.26–2.65 Å; Cu has 4 or 5 O at 1.91–2.30 Å (uncounted ones from 2.35); P has 4 O at 1.51–1.57 Å.
Volume 11.24 Å³/atom. Energy +3.2 meV/atom.
By those neighbours, the Ca polyhedra share corners with one another and form chains; the Cu polyhedra share corners and edges with one another and form isolated groups and chains; no two P share an anion. All the bonds between cations and anions together form a three-dimensional network.

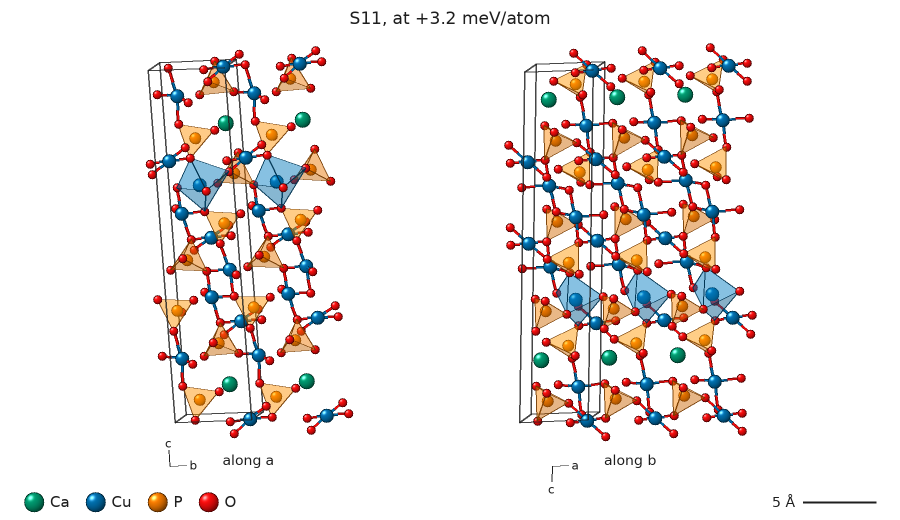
S11, at +3.2 meV/atom, seen along a (left) and along b (right), with its conventional cell outlined. Polyhedra are drawn round Cu and P where four to nine neighbours enclose it, and the bonds of Ca are left out.

S12, with 52 atoms in the cell that was calculated:
P21; a 4.953, b 9.313, c 12.569, α 90.0, β 92.2, γ 90.0
Ca 2a 0.238 0.503 0.628
Cu 2a 0.204 0.116 0.705
Cu 2a 0.771 0.625 0.800
Cu 2a 0.272 0.886 0.545
Cu 2a 0.743 0.992 0.878
Cu 2a 0.300 0.868 0.051
P 2a 0.243 0.815 0.799
P 2a 0.746 0.308 0.705
P 2a 0.262 0.199 0.455
P 2a 0.239 0.173 0.952
O 2a 0.333 0.663 0.779
O 2a 0.627 0.160 0.717
O 2a 0.159 0.348 0.479
O 2a 0.295 0.914 0.703
O 2a 0.668 0.413 0.796
O 2a 0.177 0.091 0.542
O 2a 0.937 0.819 0.822
O 2a 0.057 0.303 0.704
O 2a 0.863 0.643 0.651
O 2a 0.080 0.098 0.858
O 2a 0.640 0.386 0.604
O 2a 0.429 0.698 0.552
O 2a 0.590 0.377 0.104
O 2a 0.140 0.324 0.965
O 2a 0.195 0.075 0.050
O 2a 0.452 0.671 0.069
Ca has 6 O at 2.27–2.44 Å; Cu has 4 or 5 O at 1.89–2.22 Å; P has 4 O at 1.50–1.57 Å.
Volume 11.14 Å³/atom. Energy +3.3 meV/atom.
By those neighbours, no two Ca share an anion; the Cu polyhedra share corners and edges with one another and form chains; no two P share an anion. All the bonds between cations and anions together form a three-dimensional network.

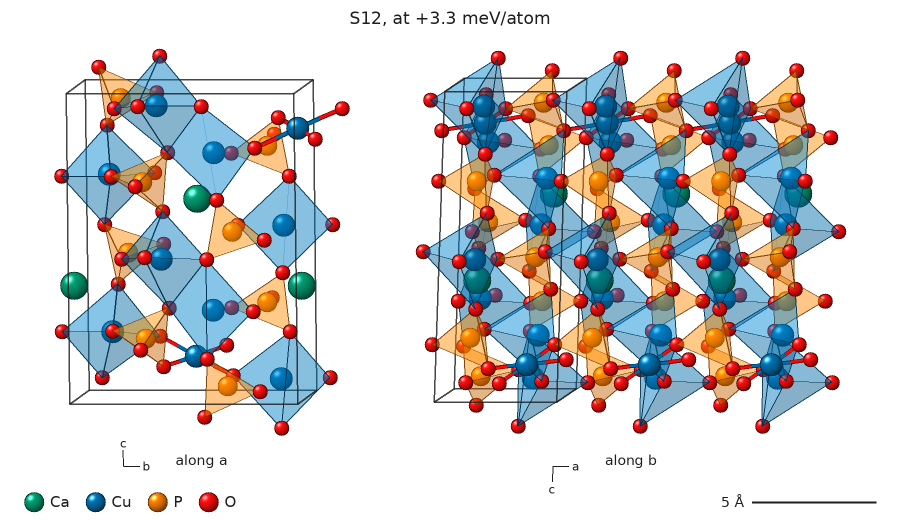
S12, at +3.3 meV/atom, seen along a (left) and along b (right), with its conventional cell outlined. Polyhedra are drawn round Cu and P where four to nine neighbours enclose it, and the bonds of Ca are left out.

S13, with 52 atoms in the cell that was calculated:
P-1; a 4.967, b 11.176, c 11.274, α 111.9, β 91.4, γ 91.1
Ca 1d 0.500 0.000 0.000
Ca 1b 0.000 0.000 0.500
Cu 2i 0.950 0.390 0.263
Cu 2i 0.539 0.728 0.116
Cu 1c 0.000 0.500 0.000
Cu 2i 0.976 0.887 0.772
Cu 2i 0.528 0.239 0.608
Cu 1h 0.500 0.500 0.500
P 2i 0.999 0.821 0.019
P 2i 0.489 0.485 0.168
P 2i 0.999 0.333 0.511
P 2i 0.508 0.983 0.677
O 2i 0.114 0.731 0.077
O 2i 0.390 0.421 0.256
O 2i 0.073 0.784 0.876
O 2i 0.441 0.632 0.221
O 2i 0.689 0.825 0.025
O 2i 0.798 0.469 0.149
O 2i 0.665 0.569 0.964
O 2i 0.836 0.538 0.424
O 2i 0.088 0.235 0.565
O 2i 0.402 0.932 0.774
O 2i 0.047 0.288 0.366
O 2i 0.430 0.126 0.708
O 2i 0.693 0.358 0.532
O 2i 0.816 0.974 0.670
O 2i 0.616 0.092 0.458
O 2i 0.886 0.041 0.916
Ca has 6 O at 2.25–2.48 Å; Cu has 4 or 5 O at 1.90–2.22 Å; P has 4 O at 1.50–1.57 Å.
Volume 11.16 Å³/atom. Energy +4.2 meV/atom.
By those neighbours, no two Ca share an anion; the Cu polyhedra share corners and edges with one another and form chains; no two P share an anion. All the bonds between cations and anions together form a three-dimensional network.

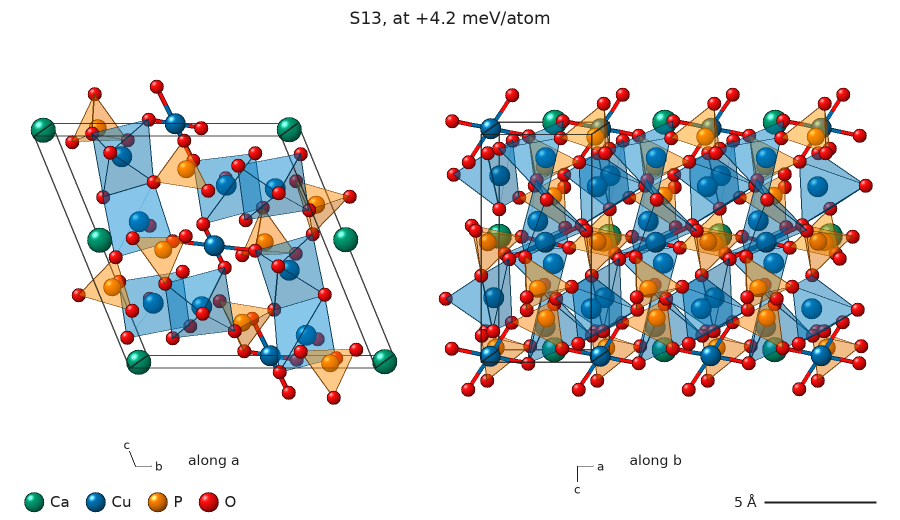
S13, at +4.2 meV/atom, seen along a (left) and along b (right), with its conventional cell outlined. Polyhedra are drawn round Cu and P where four to nine neighbours enclose it, and the bonds of Ca are left out.

S14, with 52 atoms in the cell that was calculated:
P1; a 4.958, b 9.310, c 12.533, α 93.0, β 91.4, γ 91.1
Ca 0.043 0.000 0.753
Ca 0.979 0.001 0.248
Cu 0.456 0.873 0.571
Cu 0.102 0.385 0.669
Cu 0.529 0.123 0.929
Cu 0.962 0.616 0.830
Cu 0.492 0.502 0.995
Cu 0.460 0.873 0.072
Cu 0.024 0.383 0.166
Cu 0.493 0.128 0.429
Cu 0.945 0.617 0.332
Cu 0.484 0.504 0.495
P 0.987 0.682 0.579
P 0.602 0.192 0.673
P 0.993 0.319 0.919
P 0.510 0.798 0.827
P 0.992 0.680 0.078
P 0.482 0.196 0.173
P 0.979 0.318 0.422
P 0.488 0.805 0.326
O 0.422 0.911 0.918
O 0.049 0.413 0.823
O 0.469 0.091 0.581
O 0.941 0.584 0.672
O 0.821 0.806 0.827
O 0.686 0.322 0.942
O 0.494 0.342 0.676
O 0.291 0.678 0.550
O 0.393 0.851 0.723
O 0.156 0.390 0.515
O 0.902 0.835 0.601
O 0.908 0.192 0.658
O 0.076 0.165 0.898
O 0.401 0.650 0.846
O 0.833 0.608 0.981
O 0.546 0.113 0.775
O 0.411 0.914 0.420
O 0.023 0.413 0.326
O 0.566 0.084 0.082
O 0.936 0.585 0.173
O 0.799 0.805 0.324
O 0.677 0.322 0.453
O 0.170 0.195 0.171
O 0.299 0.678 0.055
O 0.378 0.873 0.224
O 0.158 0.390 0.015
O 0.901 0.833 0.099
O 0.597 0.343 0.157
O 0.064 0.166 0.399
O 0.375 0.656 0.338
O 0.819 0.612 0.482
O 0.586 0.134 0.277
Ca has 6 or 7 O at 2.27–2.71 Å; Cu has 4 or 5 O at 1.91–2.27 Å (uncounted ones from 2.32); P has 4 O at 1.50–1.58 Å.
Volume 11.10 Å³/atom. Energy +4.2 meV/atom.
By those neighbours, the Ca polyhedra share corners with one another and form isolated groups and chains; the Cu polyhedra share corners and edges with one another and form sheets; no two P share an anion. All the bonds between cations and anions together form a three-dimensional network.

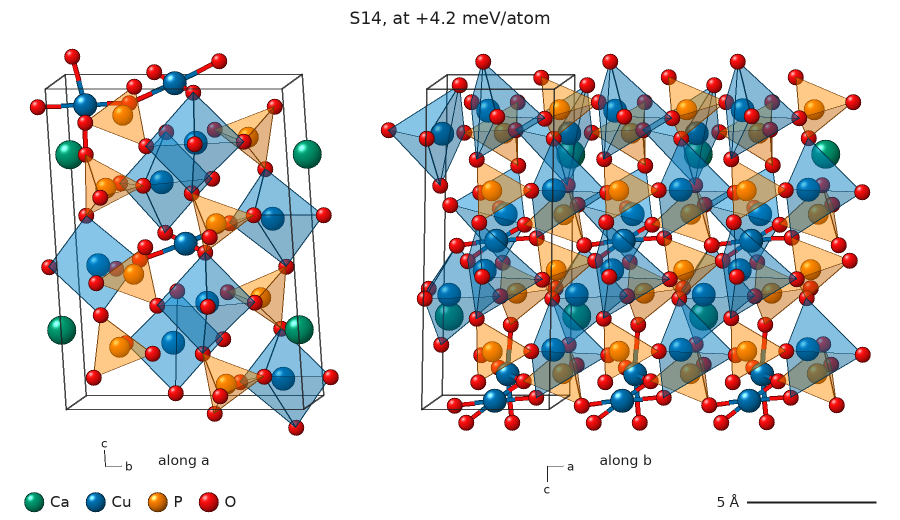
S14, at +4.2 meV/atom, seen along a (left) and along b (right), with its conventional cell outlined. Polyhedra are drawn round Cu and P where four to nine neighbours enclose it, and the bonds of Ca are left out.

S15, with 52 atoms in the cell that was calculated:
P1; a 4.958, b 6.271, c 18.608, α 92.9, β 91.5, γ 91.3
Ca 0.031 0.522 0.249
Ca 0.967 0.517 0.748
Cu 0.081 0.362 0.441
Cu 0.499 0.165 0.186
Cu 0.985 0.685 0.057
Cu 0.563 0.877 0.312
Cu 0.521 0.024 0.999
Cu 0.044 0.351 0.939
Cu 0.526 0.158 0.685
Cu 0.929 0.681 0.557
Cu 0.549 0.877 0.812
Cu 0.542 0.030 0.497
P 0.024 0.179 0.089
P 0.533 0.368 0.347
P 0.038 0.863 0.409
P 0.530 0.675 0.151
P 0.048 0.178 0.590
P 0.496 0.365 0.849
P 0.017 0.859 0.908
P 0.433 0.671 0.651
O 0.939 0.221 0.166
O 0.649 0.338 0.421
O 0.126 0.821 0.333
O 0.412 0.703 0.078
O 0.967 0.367 0.041
O 0.608 0.182 0.292
O 0.089 0.677 0.458
O 0.455 0.861 0.207
O 0.330 0.130 0.088
O 0.222 0.371 0.347
O 0.423 0.471 0.185
O 0.201 0.059 0.444
O 0.643 0.572 0.315
O 0.858 0.986 0.054
O 0.841 0.674 0.151
O 0.731 0.914 0.410
O 0.352 0.120 0.587
O 0.607 0.332 0.923
O 0.100 0.818 0.831
O 0.534 0.678 0.575
O 0.994 0.371 0.543
O 0.588 0.182 0.793
O 0.068 0.669 0.955
O 0.558 0.855 0.703
O 0.126 0.694 0.653
O 0.185 0.362 0.845
O 0.976 0.221 0.667
O 0.182 0.051 0.943
O 0.606 0.573 0.820
O 0.873 0.992 0.554
O 0.513 0.466 0.686
O 0.712 0.914 0.910
Ca has 6 O at 2.29–2.51 Å; Cu has 4 or 5 O at 1.91–2.29 Å; P has 4 O at 1.50–1.58 Å.
Volume 11.10 Å³/atom. Energy +4.6 meV/atom.
By those neighbours, no two Ca share an anion; the Cu polyhedra share corners and edges with one another and form sheets; no two P share an anion. All the bonds between cations and anions together form a three-dimensional network.

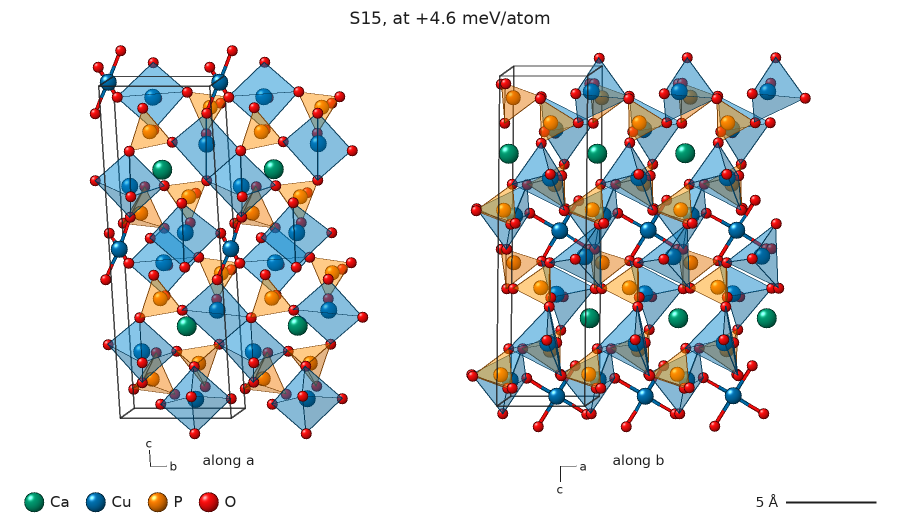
S15, at +4.6 meV/atom, seen along a (left) and along b (right), with its conventional cell outlined. Polyhedra are drawn round Cu and P where four to nine neighbours enclose it, and the bonds of Ca are left out.

S16, with 52 atoms in the cell that was calculated:
P21/c; a 8.292, b 9.142, c 7.921, α 90.0, β 100.5, γ 90.0
Ca 2a 0.000 0.500 0.500
Cu 4e 0.880 0.114 0.530
Cu 4e 0.592 0.625 0.438
Cu 2d 0.500 0.000 0.500
P 4e 0.340 0.810 0.189
P 4e 0.188 0.188 0.341
O 4e 0.405 0.657 0.220
O 4e 0.828 0.304 0.434
O 4e 0.872 0.843 0.178
O 4e 0.454 0.913 0.110
O 4e 0.058 0.083 0.399
O 4e 0.651 0.826 0.523
O 4e 0.785 0.624 0.330
O 4e 0.682 0.115 0.639
Ca has 6 O at 2.29–2.39 Å; Cu has 4 or 5 O at 1.91–2.12 Å; P has 4 O at 1.50–1.58 Å.
Volume 11.35 Å³/atom. Energy +4.6 meV/atom.
By those neighbours, no two Ca share an anion; the Cu polyhedra share corners and edges with one another and form sheets; no two P share an anion. All the bonds between cations and anions together form a three-dimensional network.

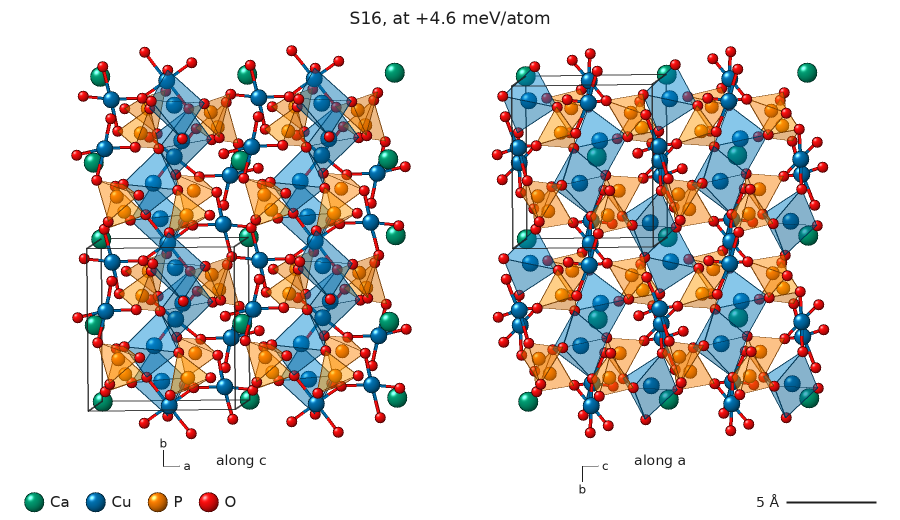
S16, at +4.6 meV/atom, seen along c (left) and along a (right), with its conventional cell outlined. Polyhedra are drawn round Cu and P where four to nine neighbours enclose it, and the bonds of Ca are left out.

S17, with 52 atoms in the cell that was calculated:
P-1; a 4.828, b 5.264, c 23.911, α 90.2, β 91.9, γ 110.9
Ca 2i 0.702 0.344 0.909
Cu 2i 0.282 0.141 0.575
Cu 2i 0.797 0.154 0.661
Cu 2i 0.538 0.522 0.737
Cu 2i 0.306 0.855 0.820
Cu 1a 0.000 0.000 0.000
Cu 1g 0.000 0.500 0.500
P 2i 0.627 0.747 0.555
P 2i 0.925 0.284 0.792
P 2i 0.151 0.762 0.683
P 2i 0.369 0.713 0.943
O 2i 0.761 0.284 0.735
O 2i 0.830 0.009 0.587
O 2i 0.342 0.016 0.651
O 2i 0.856 0.796 0.696
O 2i 0.125 0.502 0.652
O 2i 0.242 0.768 0.998
O 2i 0.734 0.050 0.827
O 2i 0.231 0.266 0.783
O 2i 0.326 0.767 0.740
O 2i 0.608 0.492 0.586
O 2i 0.703 0.759 0.950
O 2i 0.327 0.778 0.541
O 2i 0.936 0.547 0.822
O 2i 0.223 0.420 0.922
O 2i 0.320 0.913 0.900
O 2i 0.218 0.260 0.501
Ca has 7 O at 2.35–2.53 Å; Cu has 4 or 5 O at 1.91–2.17 Å; P has 4 O at 1.51–1.56 Å.
Volume 10.91 Å³/atom. Energy +5.0 meV/atom.
By those neighbours, the Ca polyhedra share corners with one another and form chains; the Cu polyhedra share corners with one another and form isolated groups and sheets; no two P share an anion. All the bonds between cations and anions together form a three-dimensional network.

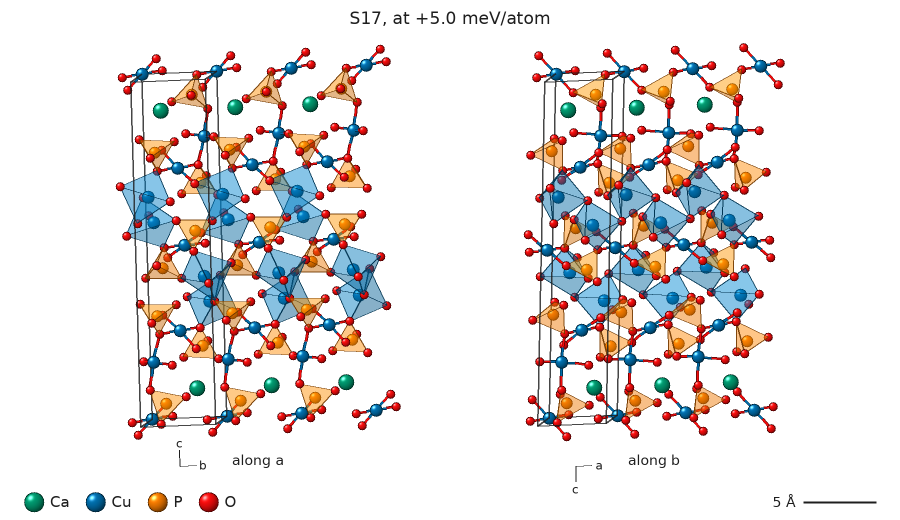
S17, at +5.0 meV/atom, seen along a (left) and along b (right), with its conventional cell outlined. Polyhedra are drawn round Cu and P where four to nine neighbours enclose it, and the bonds of Ca are left out.

S18, with 52 atoms in the cell that was calculated:
P-1; a 4.816, b 10.164, c 12.558, α 105.7, β 92.9, γ 95.3
Ca 2i 0.794 0.601 0.909
Cu 2i 0.254 0.777 0.262
Cu 2i 0.649 0.881 0.097
Cu 2i 0.250 0.746 0.747
Cu 2i 0.877 0.648 0.415
Cu 2i 0.640 0.859 0.592
P 2i 0.727 0.611 0.157
P 2i 0.222 0.083 0.142
P 2i 0.723 0.577 0.637
P 2i 0.215 0.064 0.633
O 2i 0.172 0.286 0.907
O 2i 0.400 0.117 0.744
O 2i 0.421 0.617 0.184
O 2i 0.748 0.467 0.083
O 2i 0.687 0.827 0.935
O 2i 0.926 0.649 0.264
O 2i 0.913 0.089 0.166
O 2i 0.275 0.935 0.091
O 2i 0.204 0.320 0.433
O 2i 0.407 0.144 0.254
O 2i 0.418 0.579 0.667
O 2i 0.779 0.434 0.575
O 2i 0.708 0.830 0.434
O 2i 0.914 0.633 0.746
O 2i 0.906 0.063 0.657
O 2i 0.276 0.922 0.572
Ca has 6 O at 2.26–2.65 Å; Cu has 4 or 5 O at 1.89–2.28 Å; P has 4 O at 1.51–1.57 Å.
Volume 11.30 Å³/atom. Energy +5.0 meV/atom.

S19, with 52 atoms in the cell that was calculated:
P1; a 4.836, b 5.268, c 23.823, α 89.7, β 89.7, γ 69.0
Ca 0.298 0.348 0.328
Ca 0.140 0.182 0.592
Cu 0.676 0.865 0.417
Cu 0.003 0.010 0.239
Cu 0.750 0.630 0.162
Cu 0.524 0.001 0.999
Cu 0.256 0.633 0.074
Cu 0.794 0.368 0.923
Cu 0.290 0.361 0.838
Cu 0.018 0.001 0.762
Cu 0.770 0.673 0.678
Cu 0.445 0.518 0.502
P 0.052 0.299 0.444
P 0.403 0.236 0.180
P 0.636 0.708 0.293
P 0.907 0.243 0.054
P 0.141 0.759 0.943
P 0.394 0.242 0.706
P 0.643 0.755 0.814
P 0.805 0.826 0.553
O 0.246 0.231 0.236
O 0.254 0.064 0.409
O 0.779 0.420 0.314
O 0.307 0.753 0.284
O 0.675 0.915 0.334
O 0.742 0.241 0.997
O 0.205 0.497 0.148
O 0.698 0.274 0.194
O 0.785 0.759 0.238
O 0.043 0.560 0.413
O 0.202 0.277 0.039
O 0.744 0.278 0.451
O 0.440 0.981 0.147
O 0.709 0.500 0.085
O 0.935 0.984 0.084
O 0.306 0.760 0.999
O 0.240 0.240 0.763
O 0.339 0.500 0.911
O 0.839 0.499 0.847
O 0.346 0.723 0.801
O 0.622 0.014 0.845
O 0.658 0.775 0.499
O 0.195 0.476 0.670
O 0.701 0.259 0.713
O 0.808 0.755 0.758
O 0.115 0.016 0.911
O 0.763 0.621 0.596
O 0.844 0.726 0.957
O 0.400 0.979 0.676
O 0.135 0.782 0.546
O 0.190 0.304 0.502
O 0.661 0.115 0.575
Ca has 7 O at 2.28–2.51 Å; Cu has 4 or 5 O at 1.91–2.20 Å; P has 4 O at 1.51–1.57 Å.
Volume 10.90 Å³/atom. Energy +5.3 meV/atom.

S20, with 26 atoms in the cell that was calculated:
P1; a 4.835, b 5.268, c 12.204, α 77.7, β 83.6, γ 69.0
Ca 0.818 0.551 0.831
Cu 0.213 0.149 0.655
Cu 0.982 0.898 0.488
Cu 0.723 0.607 0.336
Cu 0.504 0.129 0.010
Cu 0.235 0.678 0.164
P 0.149 0.878 0.902
P 0.368 0.192 0.382
P 0.595 0.605 0.599
P 0.890 0.301 0.127
O 0.192 0.140 0.496
O 0.296 0.611 0.858
O 0.786 0.338 0.671
O 0.289 0.595 0.584
O 0.582 0.840 0.660
O 0.746 0.348 0.014
O 0.177 0.478 0.317
O 0.661 0.213 0.409
O 0.760 0.661 0.485
O 0.198 0.124 0.818
O 0.190 0.350 0.100
O 0.818 0.915 0.919
O 0.395 0.962 0.322
O 0.686 0.533 0.189
O 0.918 0.015 0.192
O 0.285 0.877 0.012
Ca has 7 O at 2.31–2.51 Å; Cu has 4 or 5 O at 1.92–2.19 Å; P has 4 O at 1.51–1.57 Å.
Volume 10.90 Å³/atom. Energy +5.9 meV/atom.

S21, with 52 atoms in the cell that was calculated:
P-1; a 4.838, b 5.280, c 23.832, α 90.7, β 91.6, γ 111.0
Ca 2i 0.661 0.320 0.671
Cu 2i 0.261 0.829 0.584
Cu 2i 0.971 0.986 0.761
Cu 2i 0.239 0.615 0.837
Cu 1d 0.500 0.000 0.000
Cu 2i 0.755 0.624 0.925
Cu 1h 0.500 0.500 0.500
P 2i 0.880 0.259 0.553
P 2i 0.585 0.218 0.818
P 2i 0.328 0.683 0.706
P 2i 0.105 0.236 0.945
O 2i 0.732 0.208 0.762
O 2i 0.689 0.027 0.589
O 2i 0.182 0.396 0.682
O 2i 0.658 0.727 0.715
O 2i 0.281 0.888 0.664
O 2i 0.283 0.240 0.001
O 2i 0.789 0.480 0.850
O 2i 0.287 0.255 0.804
O 2i 0.188 0.734 0.761
O 2i 0.890 0.523 0.584
O 2i 0.813 0.272 0.959
O 2i 0.187 0.243 0.546
O 2i 0.554 0.966 0.850
O 2i 0.297 0.490 0.913
O 2i 0.070 0.975 0.913
O 2i 0.281 0.741 0.504
Ca has 7 O at 2.30–2.52 Å; Cu has 4 or 5 O at 1.92–2.15 Å; P has 4 O at 1.51–1.56 Å.
Volume 10.92 Å³/atom. Energy +5.9 meV/atom.

S22, with 52 atoms in the cell that was calculated:
Cc; a 10.177, b 18.374, c 7.894, α 90.0, β 127.5, γ 90.0
Ca 4a 0.632 0.624 0.503
Cu 4a 0.228 0.814 0.651
Cu 4a 0.033 0.562 0.841
Cu 4a 0.218 0.685 0.146
Cu 4a 0.122 0.628 0.488
Cu 4a 0.510 0.567 0.842
P 4a 0.443 0.718 0.643
P 4a 0.313 0.968 0.839
P 4a 0.465 0.779 0.154
P 4a 0.786 0.970 0.843
O 4a 0.410 0.685 0.442
O 4a 0.341 0.937 0.038
O 4a 0.442 0.815 0.958
O 4a 0.510 0.794 0.679
O 4a 0.223 0.546 0.813
O 4a 0.251 0.955 0.299
O 4a 0.572 0.666 0.830
O 4a 0.666 0.919 0.651
O 4a 0.477 0.961 0.864
O 4a 0.279 0.715 0.620
O 4a 0.298 0.776 0.114
O 4a 0.682 0.583 0.152
O 4a 0.809 0.932 0.037
O 4a 0.040 0.796 0.696
O 4a 0.077 0.668 0.842
O 4a 0.953 0.972 0.879
Ca has 6 O at 2.27–2.48 Å; Cu has 4 or 5 O at 1.92–2.17 Å; P has 4 O at 1.50–1.57 Å.
Volume 11.26 Å³/atom. Energy +6.0 meV/atom.

S29, with 52 atoms in the cell that was calculated:
P-1; a 5.346, b 7.255, c 15.609, α 100.4, β 90.6, γ 102.2
Ca 2i 0.308 0.831 0.075
Cu 2i 0.281 0.569 0.372
Cu 2i 0.232 0.970 0.387
Cu 2i 0.757 0.266 0.382
Cu 2i 0.844 0.128 0.159
Cu 2i 0.693 0.517 0.143
P 2i 0.205 0.313 0.025
P 2i 0.828 0.686 0.481
P 2i 0.685 0.849 0.278
P 2i 0.343 0.224 0.241
O 2i 0.090 0.754 0.441
O 2i 0.941 0.261 0.066
O 2i 0.820 0.684 0.256
O 2i 0.206 0.387 0.262
O 2i 0.364 0.501 0.078
O 2i 0.095 0.377 0.434
O 2i 0.881 0.662 0.066
O 2i 0.659 0.513 0.420
O 2i 0.596 0.289 0.195
O 2i 0.426 0.786 0.320
O 2i 0.347 0.150 0.016
O 2i 0.687 0.846 0.502
O 2i 0.858 0.020 0.340
O 2i 0.619 0.916 0.193
O 2i 0.423 0.161 0.324
O 2i 0.165 0.055 0.181
Ca has 7 O at 2.33–2.61 Å; Cu has 4 or 5 O at 1.90–2.29 Å; P has 4 O at 1.51–1.56 Å.
Volume 11.17 Å³/atom. Energy +6.8 meV/atom.
By those neighbours, the Ca polyhedra share edges with one another and form isolated groups; the Cu polyhedra share corners and edges with one another and form isolated groups and sheets; no two P share an anion. All the bonds between cations and anions together form a three-dimensional network.

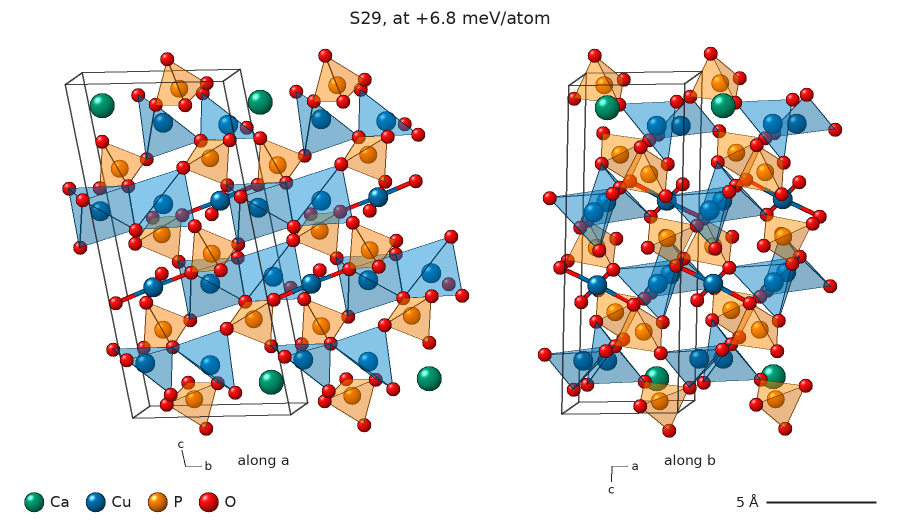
S29, at +6.8 meV/atom, seen along a (left) and along b (right), with its conventional cell outlined. Polyhedra are drawn round Cu and P where four to nine neighbours enclose it, and the bonds of Ca are left out.

S35, with 52 atoms in the cell that was calculated:
P-1; a 5.756, b 6.745, c 15.322, α 94.6, β 92.1, γ 104.3
Ca 2i 0.648 0.252 0.098
Cu 2i 0.909 0.991 0.826
Cu 2i 0.388 0.245 0.574
Cu 2i 0.662 0.313 0.895
Cu 2i 0.238 0.114 0.376
Cu 2i 0.866 0.481 0.329
P 2i 0.849 0.733 0.004
P 2i 0.134 0.780 0.497
P 2i 0.345 0.459 0.260
P 2i 0.371 0.983 0.743
O 2i 0.038 0.789 0.084
O 2i 0.750 0.498 0.999
O 2i 0.248 0.013 0.489
O 2i 0.030 0.210 0.081
O 2i 0.647 0.840 0.018
O 2i 0.326 0.664 0.491
O 2i 0.534 0.520 0.338
O 2i 0.441 0.950 0.175
O 2i 0.235 0.225 0.264
O 2i 0.497 0.983 0.342
O 2i 0.154 0.576 0.268
O 2i 0.464 0.494 0.172
O 2i 0.056 0.287 0.582
O 2i 0.013 0.753 0.585
O 2i 0.264 0.754 0.754
O 2i 0.179 0.100 0.751
Ca has 6 O at 2.30–2.51 Å; Cu has 4 or 5 O at 1.91–2.28 Å (uncounted ones from 2.34); P has 4 O at 1.51–1.58 Å.
Volume 11.03 Å³/atom. Energy +7.2 meV/atom.
By those neighbours, no two Ca share an anion; the Cu polyhedra share corners and edges with one another and form isolated groups; no two P share an anion. All the bonds between cations and anions together form a three-dimensional network.

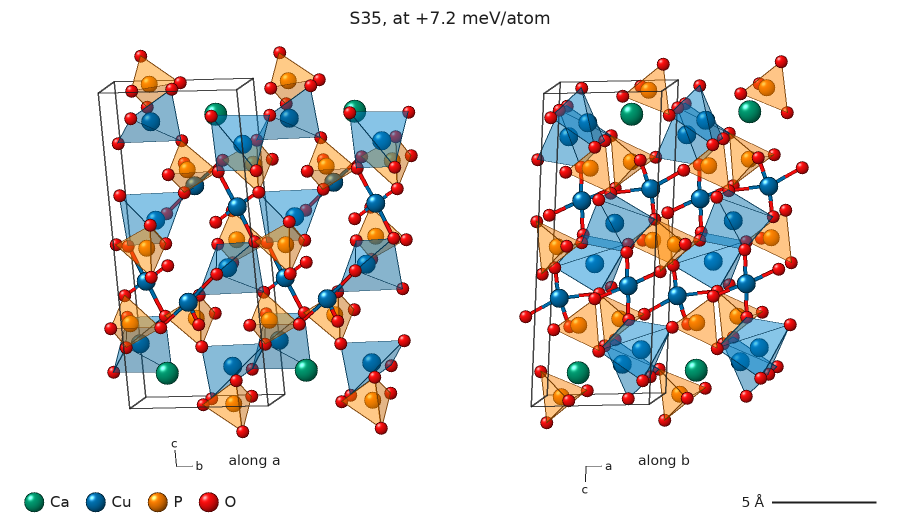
S35, at +7.2 meV/atom, seen along a (left) and along b (right), with its conventional cell outlined. Polyhedra are drawn round Cu and P where four to nine neighbours enclose it, and the bonds of Ca are left out.

S44, with 52 atoms in the cell that was calculated:
P-1; a 5.347, b 7.355, c 15.556, α 77.9, β 89.4, γ 77.4
Ca 2i 0.204 0.788 0.175
Cu 2i 0.240 0.767 0.623
Cu 2i 0.251 0.533 0.390
Cu 2i 0.299 0.941 0.374
Cu 2i 0.198 0.546 0.876
Cu 2i 0.323 0.905 0.900
P 2i 0.290 0.343 0.719
P 2i 0.840 0.815 0.481
P 2i 0.338 0.296 0.235
P 2i 0.820 0.807 0.984
O 2i 0.438 0.728 0.319
O 2i 0.698 0.655 0.501
O 2i 0.144 0.524 0.656
O 2i 0.422 0.348 0.322
O 2i 0.894 0.251 0.557
O 2i 0.134 0.193 0.733
O 2i 0.669 0.986 0.418
O 2i 0.903 0.875 0.567
O 2i 0.411 0.746 0.815
O 2i 0.694 0.641 0.010
O 2i 0.150 0.468 0.182
O 2i 0.375 0.378 0.807
O 2i 0.928 0.249 0.065
O 2i 0.227 0.119 0.258
O 2i 0.642 0.972 0.919
O 2i 0.892 0.880 0.064
Ca has 6 O at 2.29–2.49 Å; Cu has 4 or 5 O at 1.89–2.22 Å; P has 4 O at 1.50–1.59 Å.
Volume 11.22 Å³/atom. Energy +7.9 meV/atom.
By those neighbours, no two Ca share an anion; the Cu polyhedra share corners and edges with one another and form isolated groups and sheets; no two P share an anion. All the bonds between cations and anions together form a three-dimensional network.

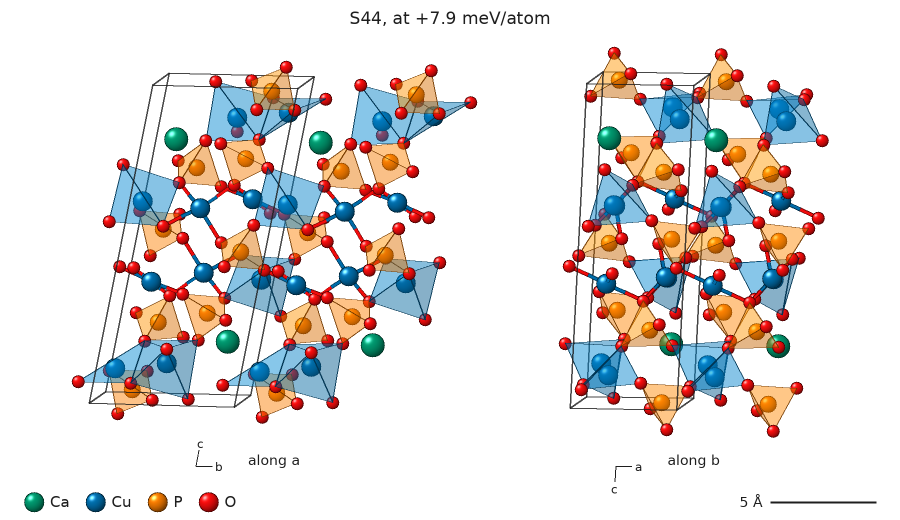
S44, at +7.9 meV/atom, seen along a (left) and along b (right), with its conventional cell outlined. Polyhedra are drawn round Cu and P where four to nine neighbours enclose it, and the bonds of Ca are left out.

The lowest state's formation energy from the elements is -2.001 eV per atom. It lies at +10.6 meV/atom against the lowest mixture of the competing phases that were tried. At 0 K in this potential, CaCu5P4O16 is unstable against decomposition into Cu3P2O8 and Ca3Cu3P4O16. In this potential, at 100, 200, 300, 450, 600, 750 and 900 K CaCu5P4O16 is unstable, and would split into Ca3Cu3P4O16 and Cu3P2O8.
